# Adsorption of small molecules: K2Ti3Al4SN8, polymorph F3

The nominal charges in K2Ti3Al4SN8 are K +1, Ti +4, Al +3, S -2 and N -3.

## Set-up

The slabs are cut from F3-1, the ordering of polymorph F3 that stands for the most weight at 300 K, 76%. Its indices are those of the surface energies.

The adsorption energy is E = E_both − E_slab − E_molecule, which is negative where the molecule binds. It bears on how the crystal takes to air, and on its use as a sensor or a catalyst.

The face is (001), on its best cut. It is the upper side of the (001) slab, whose other side differs and isn't searched. It is in a slab of 288 atoms whose surface cell is 12.26 by 12.27 Å at 61.6°, with one molecule in it. The sites are searched in PET-MAD, an open machine-learned potential trained on r²SCAN, with the D3 dispersion correction added. In each try the molecule is turned at random, lowered at a random place until it touches, and relaxed together with 20 of the slab's atoms. Those over 4 Å under the top are held. Water is also started split, as OH and H. A molecule counts as split if its own bonds have changed. After each try the molecule is taken away and the face relaxed again. If that lies over 0.05 eV under the clean face, the molecule has also set off a change of the face, and E_slab is the changed face's energy. A try doesn't count if it gains over 6 eV, if it only swaps an H with the slab, or if the molecule or a piece of it ends over 4.5 Å from the slab.

## The search

PET-MAD returned −2327.3484 eV for the clean slab, and the following for the molecules alone.

| Molecule | Energy (eV) | Bonds (Å) |
| --- | --- | --- |
| H₂O | −15.3019 | O–H 0.96, O–H 0.96 |
| CO₂ | −24.7570 | C–O 1.16, C–O 1.16 |
| CO | −16.0395 | O–C 1.13 |
| NH₃ | −20.7768 | N–H 1.01, N–H 1.01, N–H 1.01 |

### H₂O

The contacts are the shortest distance from each of the molecule's elements to the slab, and name the molecule's atom first. The height is its mean above the face's outermost atom.

| Started | Ended | Energy (eV) | E_slab (eV) | Adsorption energy (eV) | Its bonds (Å) | Closest contacts (Å) | Height (Å) | Face's largest move (Å) | Counts |
| --- | --- | --- | --- | --- | --- | --- | --- | --- | --- |
| split | split | −2345.2526 | −2327.3484 | −2.602 | O–H 0.97 | H–S 2.44, O–K 2.51 | −0.39 | 1.35 | yes |
| split | split | −2345.4476 | −2327.6180 | −2.528 | O–H 0.96 | H–K 2.56, O–K 2.58 | 0.75 | 2.72 | yes |
| split | split | −2345.1239 | −2327.3484 | −2.474 | O–H 0.97 | H–K 2.55, O–K 2.65 | 0.48 | 2.32 | yes |
| split | split | −2345.1475 | −2327.4214 | −2.424 | O–H 0.97 | O–K 2.61, H–K 2.63 | 0.49 | 2.18 | yes |
| split | split | −2345.1249 | −2327.4514 | −2.372 | O–H 0.96 | O–K 2.55, H–K 2.70 | 0.59 | 2.03 | yes |
| split | split | −2344.9193 | −2327.3484 | −2.269 | O–H 0.96 | H–K 2.45, O–K 2.57 | 0.56 | 1.76 | yes, though still falling |
| split | split | −2344.9153 | −2327.3484 | −2.265 | O–H 0.97 | H–K 2.43, O–K 2.49 | −0.43 | 0.90 | yes |
| whole | whole | −2343.6999 | −2327.3484 | −1.050 | O–H 1.00, O–H 1.00 | H–S 2.16, O–K 2.84 | −0.69 | 0.72 | yes |
| whole | whole | −2343.6410 | −2327.3484 | −0.991 | O–H 0.97, O–H 1.03 | H–S 1.95, O–K 2.82 | −0.43 | 0.79 | yes |
| whole | whole | −2343.4373 | −2327.3484 | −0.787 | O–H 0.97, O–H 1.01 | H–S 2.16, O–K 2.98 | −0.55 | 0.37 | yes |
| whole | whole | −2343.0957 | −2327.3484 | −0.445 | O–H 0.96, O–H 0.98 | O–K 2.67, H–K 3.23 | 1.95 | 0.57 | yes |
| whole | whole | −2343.0835 | −2327.3484 | −0.433 | O–H 0.96, O–H 0.97 | O–K 2.69, H–K 3.32 | 2.84 | 0.17 | yes |
| whole | whole | −2343.0370 | −2327.3484 | −0.387 | O–H 0.96, O–H 0.97 | O–K 2.66, H–K 3.23 | 2.59 | 0.25 | yes |
| whole | whole | −2343.1545 | −2327.4746 | −0.378 | O–H 0.96, O–H 0.97 | O–K 2.71, H–K 3.25 | 2.61 | 0.71 | yes |

### CO₂

| Started | Ended | Energy (eV) | E_slab (eV) | Adsorption energy (eV) | Its bonds (Å) | Closest contacts (Å) | Height (Å) | Face's largest move (Å) | Counts |
| --- | --- | --- | --- | --- | --- | --- | --- | --- | --- |
| whole | whole | −2355.0089 | −2327.3484 | −2.904 | C–O 1.31, C–O 1.31 | O–K 2.54, C–K 2.87 | −0.30 | 0.80 | yes |
| whole | whole | −2355.0076 | −2327.3484 | −2.902 | C–O 1.31, C–O 1.31 | O–K 2.53, C–K 2.86 | −0.31 | 0.82 | yes |
| whole | whole | −2355.0009 | −2327.3484 | −2.895 | C–O 1.28, C–O 1.32 | O–K 2.56, C–K 2.76 | −0.08 | 0.84 | yes |
| whole | whole | −2354.9514 | −2327.4996 | −2.695 | C–O 1.28, C–O 1.31 | O–K 2.56, C–K 2.81 | 0.08 | 0.93 | yes |
| whole | whole | −2354.9243 | −2327.4950 | −2.672 | C–O 1.28, C–O 1.31 | O–K 2.56, C–K 2.83 | 0.08 | 0.85 | yes |
| whole | whole | −2354.7976 | −2327.5540 | −2.487 | C–O 1.28, C–O 1.31 | O–K 2.53, C–K 2.77 | −0.10 | 1.18 | yes |
| whole | whole | −2352.6465 | −2327.3484 | −0.541 | C–O 1.16, C–O 1.17 | O–K 2.86, C–K 4.03 | 3.93 | 0.10 | yes |

### CO

| Started | Ended | Energy (eV) | E_slab (eV) | Adsorption energy (eV) | Its bonds (Å) | Closest contacts (Å) | Height (Å) | Face's largest move (Å) | Counts |
| --- | --- | --- | --- | --- | --- | --- | --- | --- | --- |
| whole | whole | −2343.9935 | −2327.3484 | −0.606 | O–C 1.19 | C–K 2.78, O–K 2.99 | 0.68 | 0.60 | yes |
| whole | whole | −2343.9904 | −2327.3484 | −0.603 | O–C 1.18 | C–K 2.77, O–K 2.93 | 0.67 | 0.54 | yes |
| whole | whole | −2343.9899 | −2327.3484 | −0.602 | O–C 1.18 | C–K 2.77, O–K 2.96 | 0.67 | 0.56 | yes |
| whole | whole | −2343.9657 | −2327.3484 | −0.578 | O–C 1.20 | O–K 2.79, C–K 2.87 | 0.48 | 0.54 | yes |
| whole | whole | −2343.9052 | −2327.3484 | −0.517 | O–C 1.18 | O–K 2.74, C–K 2.97 | 0.84 | 0.47 | yes |
| whole | whole | −2343.7587 | −2327.3484 | −0.371 | O–C 1.16 | O–K 2.70, C–K 2.82 | 1.10 | 0.32 | yes |
| whole | whole | −2343.5975 | −2327.3484 | −0.210 | O–C 1.14 | C–K 2.93, O–K 4.07 | 2.98 | 0.24 | yes |

### NH₃

| Started | Ended | Energy (eV) | E_slab (eV) | Adsorption energy (eV) | Its bonds (Å) | Closest contacts (Å) | Height (Å) | Face's largest move (Å) | Counts |
| --- | --- | --- | --- | --- | --- | --- | --- | --- | --- |
| whole | whole | −2348.7642 | −2327.3484 | −0.639 | N–H 1.02, N–H 1.02, N–H 1.03 | H–S 2.60, N–K 2.94 | 0.35 | 0.46 | yes |
| whole | whole | −2348.7500 | −2327.3484 | −0.625 | N–H 1.02, N–H 1.02, N–H 1.03 | H–S 2.63, N–K 2.95 | 0.40 | 0.53 | yes |
| whole | whole | −2348.6717 | −2327.3484 | −0.547 | N–H 1.02, N–H 1.02, N–H 1.02 | N–K 2.87, H–K 3.23 | 1.67 | 0.12 | yes |
| whole | whole | −2348.6696 | −2327.3484 | −0.544 | N–H 1.01, N–H 1.02, N–H 1.02 | N–K 2.89, H–K 3.32 | 1.94 | 0.12 | yes |
| whole | whole | −2348.6511 | −2327.3484 | −0.526 | N–H 1.01, N–H 1.01, N–H 1.01 | N–K 2.93, H–K 3.41 | 2.98 | 0.10 | yes |
| whole | whole | −2348.7164 | −2327.4752 | −0.464 | N–H 1.01, N–H 1.01, N–H 1.02 | N–K 2.88, H–K 3.32 | 2.67 | 0.77 | yes |
| whole | whole | −2348.7065 | −2327.4754 | −0.454 | N–H 1.01, N–H 1.01, N–H 1.02 | N–K 2.89, H–K 3.32 | 2.74 | 0.73 | yes |

For the most strongly bound try, CO₂, E = −2355.0089 − (−2327.3484) − (−24.7570) = −2.904 eV. The whole search took 26 minutes on a machine with 60 CPU cores.

## Result

| Molecule | PET-MAD (eV) | Closest contacts (Å) |
| --- | --- | --- |
| CO₂ | −2.90 | O–K 2.54, C–K 2.87 |
| H₂O, split | −2.60 | H–S 2.44, O–K 2.51 |
| H₂O | −1.05 | H–S 2.16, O–K 2.84 |
| NH₃ | −0.64 | H–S 2.60, N–K 2.94 |
| CO | −0.61 | C–K 2.78, O–K 2.99 |

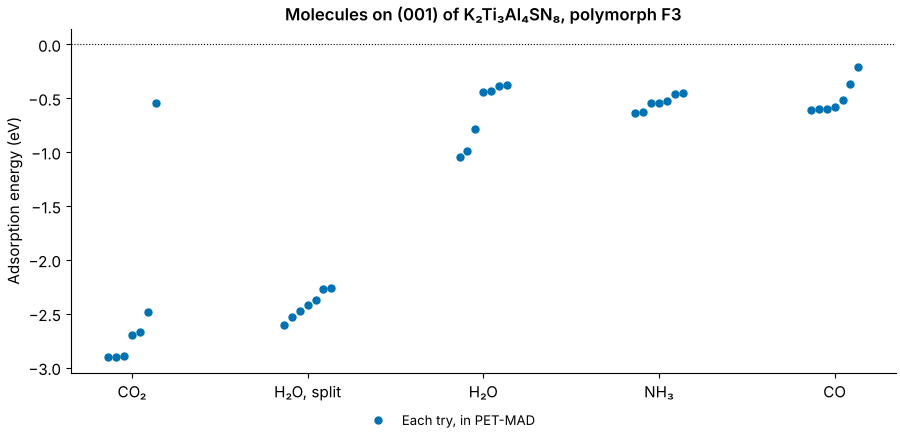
The adsorption energy at the end of each try that counts. Below zero the molecule is bound.

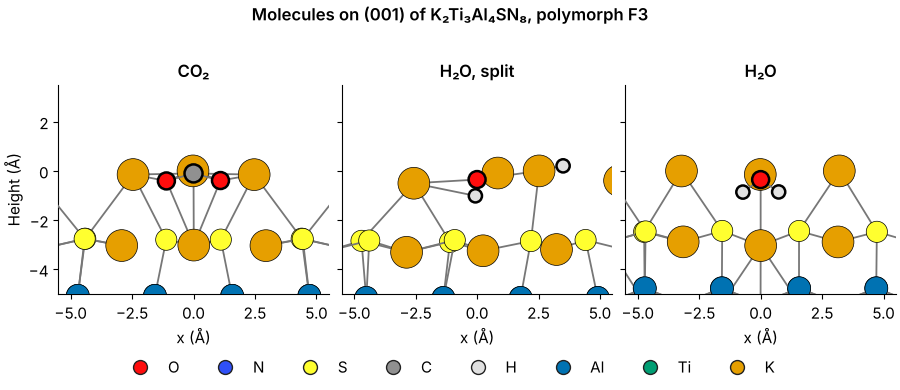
The geometries of the most strongly bound molecules in PET-MAD, seen along y, with a slice of the slab 7.2 Å deep. The molecule's atoms have heavy outlines and are drawn in front, and heights are from the face's outermost atom, which can lie outside the slice.

## Limits

These are static energies at 0 K for one molecule in each cell, with no zero-point energy or entropy. No barrier to splitting was calculated, and a search from random starts can miss the lowest site. Molecules with a spin, such as O₂, were left out, as PET-MAD has none. Under H₂O, split, an atom of the face moves 1.4 Å. No try has a value in DFT, so these have no error bar.

## Warnings and later runs

These are from the report's output for this calculation, and apply here too.

PET-MAD usually overbinds CO₂. On other faces, DFT bound it more weakly in 95% of 257 checks, by a median of 0.15 eV, or 28%.
